# Inelastic neutron scattering: K2CrPdO5, polymorph S43

The nominal charges in K2CrPdO5 are K +1, Cr +6, Pd +2 and O -2.

The phonons here are calculated in the learned interatomic potential that was used for the structure search.

A neutron that creates a phonon loses that phonon's energy, so the scattering at each momentum transfer Q maps the spectrum. For one mode of angular frequency ω and eigenvector e, the strength is |Σ b·exp(−Q·U·Q/2)·(Q·e)/√m|²·(n + 1)·ħ/(2ω). Σ runs over the primitive cell's N atoms, b is the natural element's coherent scattering length in pymatgen's table, U the atom's mean square displacement, m its mass and n the mode's occupation. The dynamical matrix is taken at Q with the atoms' positions in its phases, so e already holds the phase factor through which the atoms interfere. S(Q, E) is the sum of the strengths in an energy bin, averaged over the directions of Q, and divided by N and by the bin's width. Modes under 0.1 THz are left out.

## Polymorph S43

The phonons are the learned potential's, from a supercell of 2844 atoms. In each of 40 shells of Q, 0.25 1/Å thick, 100 vectors were drawn at random. The table gives S(Q, E) in thousandths of fm² per meV and atom, averaged over ranges of Q in 1/Å. Empty rows are skipped. Below the optical modes the scattering comes from few of the vectors, and is the least sure. Warming fills the low modes, but its thermal factor also weakens every one-phonon line, so the warm spectrum can lie under the cold one at high energies.

| Energy (meV) | 20 K, Q 0 to 2 | 20 K, Q 2 to 4 | 20 K, Q 4 to 6 | 20 K, Q 6 to 8 | 20 K, Q 8 to 10 | 300 K, Q 2 to 10 |
| --- | --- | --- | --- | --- | --- | --- |
| 0.0 to 2.6 | 0.3 | 3.3 | 25.7 | 32.9 | 22.3 | 116.4 |
| 2.6 to 5.2 | 1.3 | 18.4 | 52.7 | 81.3 | 120.1 | 203.4 |
| 5.2 to 7.8 | 4.0 | 46.5 | 125.5 | 210.9 | 291.9 | 319.8 |
| 7.8 to 10.5 | 4.3 | 46.5 | 127.8 | 217.8 | 284.4 | 245.1 |
| 10.5 to 13.1 | 4.5 | 40.0 | 113.1 | 179.6 | 255.5 | 181.6 |
| 13.1 to 15.7 | 3.8 | 36.7 | 93.7 | 158.4 | 216.7 | 134.0 |
| 15.7 to 18.3 | 3.3 | 29.9 | 76.8 | 128.4 | 185.8 | 100.2 |
| 18.3 to 20.9 | 2.6 | 19.9 | 52.5 | 84.2 | 122.9 | 63.1 |
| 20.9 to 23.5 | 2.5 | 16.6 | 42.1 | 71.0 | 100.6 | 47.2 |
| 23.5 to 26.1 | 1.9 | 12.5 | 32.0 | 53.2 | 77.7 | 35.7 |
| 26.1 to 28.8 | 1.0 | 5.2 | 14.0 | 23.3 | 31.4 | 15.2 |
| 28.8 to 31.4 | 1.4 | 9.7 | 24.9 | 42.2 | 61.7 | 27.8 |
| 31.4 to 34.0 | 0.5 | 3.3 | 8.1 | 14.9 | 21.5 | 9.8 |
| 34.0 to 36.6 | 0.3 | 2.6 | 5.1 | 10.3 | 13.0 | 6.2 |
| 36.6 to 39.2 | 0.5 | 2.9 | 7.0 | 13.1 | 18.7 | 7.9 |
| 39.2 to 41.8 | 0.6 | 2.9 | 8.0 | 12.6 | 19.1 | 6.5 |
| 41.8 to 44.4 | 3.6 | 19.7 | 48.0 | 83.7 | 115.4 | 32.4 |
| 44.4 to 47.1 | 0.9 | 5.3 | 13.1 | 23.2 | 33.1 | 9.8 |
| 47.1 to 49.7 | 1.4 | 8.7 | 21.4 | 38.0 | 55.9 | 15.7 |
| 49.7 to 52.3 | 1.9 | 10.5 | 28.0 | 49.0 | 68.8 | 20.1 |
| 52.3 to 54.9 | 0.4 | 2.2 | 5.5 | 8.9 | 14.5 | 4.3 |
| 57.5 to 60.1 | 0.4 | 2.3 | 6.4 | 10.2 | 15.7 | 6.1 |
| 60.1 to 62.7 | 0.2 | 1.3 | 3.3 | 5.4 | 8.0 | 3.2 |
| 62.7 to 65.3 | 0.3 | 1.2 | 3.5 | 4.4 | 8.3 | 3.0 |
| 65.3 to 68.0 | 0.2 | 1.5 | 4.2 | 7.5 | 11.6 | 4.3 |
| 68.0 to 70.6 | 0.2 | 2.0 | 5.1 | 9.3 | 13.3 | 5.2 |
| 70.6 to 73.2 | 0.2 | 2.3 | 6.8 | 10.6 | 17.9 | 6.8 |
| 73.2 to 75.8 | 0.6 | 2.8 | 6.8 | 11.6 | 18.2 | 7.1 |
| 75.8 to 78.4 | 0.4 | 1.2 | 3.6 | 6.5 | 9.7 | 3.8 |
| 104.6 to 107.2 | 1.0 | 3.1 | 7.2 | 14.6 | 21.6 | 6.0 |
| 107.2 to 109.8 | 0.6 | 1.9 | 4.8 | 9.3 | 14.2 | 4.1 |
| 109.8 to 112.4 | 0.2 | 2.3 | 5.1 | 9.4 | 12.8 | 4.0 |
| 112.4 to 115.0 | 0.4 | 4.6 | 9.5 | 19.2 | 24.0 | 7.6 |
| 115.0 to 117.6 | 0.4 | 4.0 | 8.5 | 15.8 | 21.9 | 6.8 |
| 117.6 to 120.2 | 0.1 | 1.0 | 2.3 | 4.5 | 5.1 | 1.8 |
| 120.2 to 122.9 | 0.0 | 0.1 | 0.2 | 0.5 | 0.4 | 0.2 |

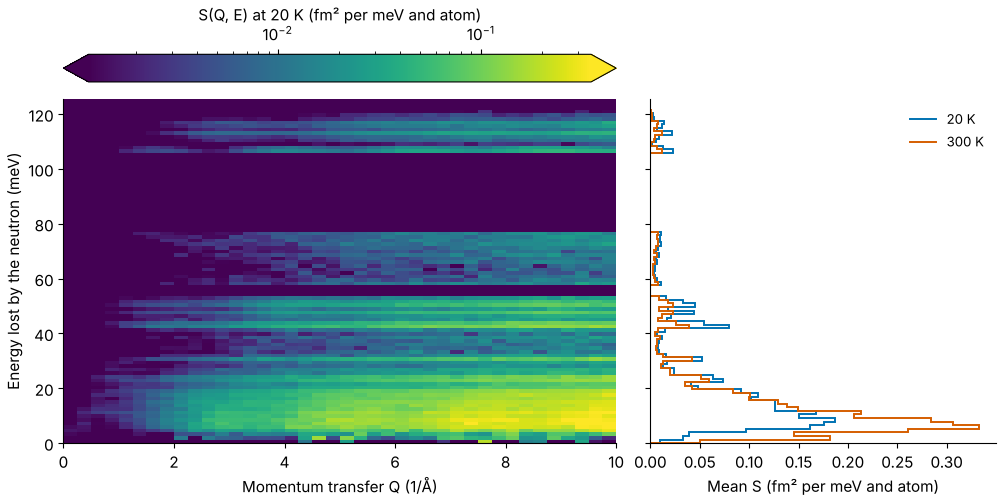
The coherent one-phonon scattering by a powder of S43 at 20 K (left, on a logarithmic scale), and its mean over Q from 2 to 10 1/Å at two temperatures (right). The speckle comes from sampling 100 vectors in each shell of Q.

These are the peaks of the mean spectrum at 20 K. A peak is a bin, 1.31 meV wide, that stands over three combined standard errors above the dip between it and any higher one. The search starts after the first bin that lies wholly above 0.1 THz, and at most the ten highest are listed.

| Energy (meV) | THz | S (fm² per meV and atom) | Standard error of S over ten batches of directions |
| --- | --- | --- | --- |
| 8.5 | 2.05 | 0.1874 | ±0.0023 |
| 11.1 | 2.69 | 0.1679 | ±0.0035 |
| 22.9 | 5.53 | 0.0739 | ±0.0014 |
| 30.7 | 7.43 | 0.0522 | ±0.0017 |
| 42.5 | 10.27 | 0.0791 | ±0.0009 |
| 47.7 | 11.53 | 0.0441 | ±0.0009 |
| 50.3 | 12.17 | 0.0451 | ±0.0011 |
| 106.5 | 25.76 | 0.0232 | ±0.0003 |
| 113.1 | 27.34 | 0.0217 | ±0.0004 |
| 117.0 | 28.28 | 0.0135 | ±0.0003 |

## Limits

As a test, six supercells were drawn from the harmonic phonons' own distribution of displacements, with zero-point motion. This is the rms force that the harmonic constants miss in them, as a share of the whole, at the first of 100, 300 and 600 K where it passes 40%. The test's supercell is smaller than the phonons', and has harmonic constants of its own. A large share need not shift an element's mean frequency much.

| T (K) | All atoms of S43 | O | K | Cr | Pd |
| --- | --- | --- | --- | --- | --- |
| 300 | 33% | 39% | 41% | 25% | 23% |
| 600 | 50% | 58% | 56% | 38% | 29% |

The bars cover the sampling alone. Incoherent scattering, absorption, scattering by several phonons and the modes' widths are left out, as is which Q and E an instrument can reach. In S43 50% of the rms force at 600 K isn't harmonic, so its values at that temperature and above are rough. For K in S43 41% of the rms force isn't harmonic at 300 K, so that element's motion is rough from there. No separate long-range electric term is added to the phonons, so the splitting of longitudinal from transverse optical modes is missing at Γ and rough near it.
